# Thermoelectric transport: CaCu5P4O16, polymorph F2

The bands are VASP's, in r²SCAN, with a Hubbard U where the polymorph has one.

The nominal charges in CaCu5P4O16 are Ca +2, Cu +2, P +5 and O -2.

## Thermoelectric transport in CaCu5P4O16 (F2)

The values are those of one ordering, F2-1, which stands for 53% of the polymorph at 300 K. The other orderings are left out, and so is the scattering by disorder. The bands, and any rates of scattering, are those of the calculation of the carriers.

### From the bands alone

The Seebeck coefficient S is the mean entropy that a carrier takes with it, over its charge. It depends on how the time between collisions changes with energy, and not on its size, so with few carriers, all of one kind, the bands nearly settle it. Rigid bands are filled to each doping. Two simple models show how much it hangs on the scattering: one time for all carriers, and a rate in proportion to the density of states, as sound waves give. σ/τ is the conductivity for each second of that one time. A mean S is tr(σS)/tr σ, in which each direction counts by its conductivity, so off-diagonal terms can put it outside the three entries shown. The second model's rate can turn the sign of S, which is that model's doing and no prediction. Where heat excites about as many carriers as the doping gives, electrons and holes cancel in S, which then hangs on the gap and on the ratio of their times.

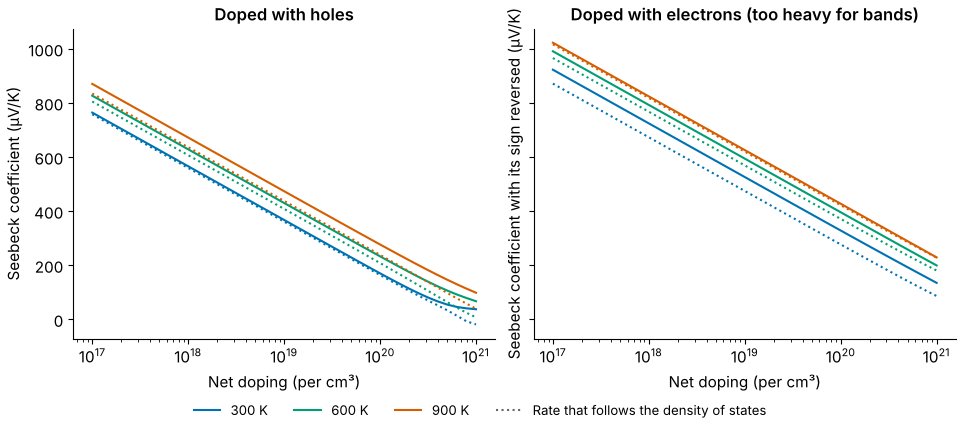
The Seebeck coefficient of CaCu5P4O16 (F2) from its bands alone, for grains side by side. Solid lines give every carrier the same time between collisions, and dotted ones a rate of scattering in proportion to the density of states. Where the carriers are too heavy for bands, the values are only formal.

With holes, BoltzTraP2's sums give the following, with S in μV/K:

| T (K) | Net doping per cm³ | Fermi level into the band (eV) | S xx | S yy | S zz | Mean S | Mean S in the second model | σ/τ (S/(m s)) |
| --- | --- | --- | --- | --- | --- | --- | --- | --- |
| 300 | 10¹⁷ | −0.178 | +764 | +765 | +715 | +764 | +758 | 1.01×10¹⁵ |
| 300 | 3×10¹⁷ | −0.150 | +670 | +671 | +620 | +670 | +663 | 3.02×10¹⁵ |
| 300 | 10¹⁸ | −0.119 | +566 | +567 | +516 | +566 | +560 | 1.01×10¹⁶ |
| 300 | 3×10¹⁸ | −0.090 | +471 | +472 | +421 | +471 | +465 | 3.02×10¹⁶ |
| 300 | 10¹⁹ | −0.058 | +367 | +368 | +317 | +368 | +361 | 1.01×10¹⁷ |
| 300 | 3×10¹⁹ | −0.027 | +273 | +274 | +222 | +273 | +267 | 3.01×10¹⁷ |
| 300 | 10²⁰ | +0.014 | +170 | +170 | +120 | +170 | +164 | 9.95×10¹⁷ |
| 300 | 3×10²⁰ | +0.076 | +85 | +82 | +98 | +84 | +74 | 2.89×10¹⁸ |
| 300 | 10²¹ | +0.213 | +43 | +12 | +303 | +37 | −19 | 7.73×10¹⁸ |
| 600 | 10¹⁷ | −0.395 | +829 | +819 | +1277 | +827 | +805 | 9.32×10¹⁴ |
| 600 | 3×10¹⁷ | −0.338 | +735 | +724 | +1182 | +732 | +711 | 2.80×10¹⁵ |
| 600 | 10¹⁸ | −0.276 | +631 | +621 | +1078 | +629 | +607 | 9.32×10¹⁵ |
| 600 | 3×10¹⁸ | −0.219 | +536 | +526 | +984 | +534 | +512 | 2.80×10¹⁶ |
| 600 | 10¹⁹ | −0.156 | +433 | +422 | +883 | +430 | +408 | 9.30×10¹⁶ |
| 600 | 3×10¹⁹ | −0.097 | +338 | +327 | +793 | +336 | +313 | 2.78×10¹⁷ |
| 600 | 10²⁰ | −0.026 | +236 | +223 | +705 | +233 | +208 | 9.14×10¹⁷ |
| 600 | 3×10²⁰ | +0.056 | +147 | +129 | +625 | +143 | +110 | 2.61×10¹⁸ |
| 600 | 10²¹ | +0.189 | +72 | +43 | +457 | +67 | +7 | 6.83×10¹⁸ |
| 900 | 10¹⁷ | −0.636 | +874 | +858 | +1279 | +870 | +835 | 7.76×10¹⁴ |
| 900 | 3×10¹⁷ | −0.551 | +779 | +763 | +1184 | +776 | +740 | 2.33×10¹⁵ |
| 900 | 10¹⁸ | −0.457 | +676 | +659 | +1080 | +672 | +636 | 7.76×10¹⁵ |
| 900 | 3×10¹⁸ | −0.372 | +581 | +565 | +985 | +577 | +542 | 2.33×10¹⁶ |
| 900 | 10¹⁹ | −0.278 | +477 | +461 | +881 | +474 | +438 | 7.74×10¹⁶ |
| 900 | 3×10¹⁹ | −0.191 | +383 | +366 | +785 | +379 | +343 | 2.31×10¹⁷ |
| 900 | 10²⁰ | −0.092 | +280 | +263 | +676 | +277 | +238 | 7.53×10¹⁷ |
| 900 | 3×10²⁰ | +0.010 | +190 | +171 | +566 | +186 | +142 | 2.11×10¹⁸ |
| 900 | 10²¹ | +0.148 | +102 | +84 | +419 | +98 | +39 | 5.50×10¹⁸ |

With four different tenths of the k-points left out of the fit, the mean S at 300 K and 10¹⁹ holes per cm³ is +367.6, +367.6, +367.8 and +367.8.

With electrons, which are too heavy for band transport, so that these are formal values, BoltzTraP2's sums give the following, with S in μV/K:

| T (K) | Net doping per cm³ | Fermi level into the band (eV) | S xx | S yy | S zz | Mean S | Mean S in the second model | σ/τ (S/(m s)) |
| --- | --- | --- | --- | --- | --- | --- | --- | --- |
| 300 | 10¹⁷ | −0.235 | −934 | −900 | −991 | −923 | −871 | 6.60×10¹³ |
| 300 | 3×10¹⁷ | −0.207 | −839 | −806 | −897 | −828 | −777 | 1.98×10¹⁴ |
| 300 | 10¹⁸ | −0.176 | −735 | −702 | −793 | −725 | −673 | 6.60×10¹⁴ |
| 300 | 3×10¹⁸ | −0.147 | −641 | −607 | −698 | −630 | −578 | 1.98×10¹⁵ |
| 300 | 10¹⁹ | −0.116 | −537 | −504 | −594 | −526 | −475 | 6.58×10¹⁵ |
| 300 | 3×10¹⁹ | −0.087 | −442 | −409 | −499 | −432 | −380 | 1.96×10¹⁶ |
| 300 | 10²⁰ | −0.056 | −339 | −306 | −394 | −328 | −277 | 6.39×10¹⁶ |
| 300 | 3×10²⁰ | −0.026 | −244 | −214 | −297 | −235 | −184 | 1.80×10¹⁷ |
| 300 | 10²¹ | +0.011 | −140 | −121 | −184 | −135 | −86 | 4.94×10¹⁷ |
| 600 | 10¹⁷ | −0.524 | −982 | −1010 | −1000 | −991 | −966 | 3.27×10¹³ |
| 600 | 3×10¹⁷ | −0.467 | −888 | −915 | −905 | −896 | −871 | 9.80×10¹³ |
| 600 | 10¹⁸ | −0.405 | −784 | −811 | −802 | −793 | −768 | 3.27×10¹⁴ |
| 600 | 3×10¹⁸ | −0.348 | −689 | −717 | −707 | −698 | −673 | 9.80×10¹⁴ |
| 600 | 10¹⁹ | −0.285 | −586 | −613 | −603 | −594 | −569 | 3.26×10¹⁵ |
| 600 | 3×10¹⁹ | −0.228 | −491 | −518 | −508 | −500 | −475 | 9.76×10¹⁵ |
| 600 | 10²⁰ | −0.166 | −387 | −415 | −404 | −396 | −371 | 3.22×10¹⁶ |
| 600 | 3×10²⁰ | −0.107 | −292 | −323 | −308 | −302 | −278 | 9.39×10¹⁶ |
| 600 | 10²¹ | −0.040 | −187 | −227 | −199 | −199 | −181 | 2.84×10¹⁷ |
| 900 | 10¹⁷ | −0.822 | −1009 | −1052 | −1007 | −1023 | −1016 | 2.31×10¹³ |
| 900 | 3×10¹⁷ | −0.737 | −914 | −957 | −913 | −928 | −922 | 6.94×10¹³ |
| 900 | 10¹⁸ | −0.644 | −810 | −853 | −809 | −824 | −818 | 2.31×10¹⁴ |
| 900 | 3×10¹⁸ | −0.559 | −715 | −759 | −714 | −730 | −724 | 6.94×10¹⁴ |
| 900 | 10¹⁹ | −0.465 | −612 | −655 | −610 | −626 | −620 | 2.31×10¹⁵ |
| 900 | 3×10¹⁹ | −0.380 | −517 | −560 | −516 | −531 | −525 | 6.92×10¹⁵ |
| 900 | 10²⁰ | −0.286 | −413 | −457 | −411 | −427 | −422 | 2.29×10¹⁶ |
| 900 | 3×10²⁰ | −0.199 | −318 | −363 | −316 | −333 | −328 | 6.76×10¹⁶ |
| 900 | 10²¹ | −0.100 | −213 | −261 | −207 | −229 | −228 | 2.12×10¹⁷ |

With four different tenths of the k-points left out of the fit, the mean S at 300 K and 10¹⁹ electrons per cm³ is −525.9, −526.1, −526.0 and −526.1.

### Limits

The error bar on a Seebeck coefficient from the bands alone is its largest change when a tenth of the k-points is left out of the fit. That covers the sampling alone, and not the functional or the model. Along [1 2 0] and [0 0 1] the holes' mass is over 3, so their motion that way would be by hopping, and band transport's values along it aren't to be believed. U − J is 3.3 eV on Cu d, as fixed by matching HSE06's moment in this compound. The moments were started opposed, as in the lowest of the calculated orders, and the cell ended with 0.0 μB. That state is kept at every temperature. Any open shell's filling is the one in which the run settled, and wasn't compared with others. No power factor is given. Moments that heat has disordered would scatter the carriers and change their bands, which this calculation leaves out. The electrons are so heavy that they may hop, and the Seebeck coefficient of a band then doesn't apply. The bands are taken as rigid, and as they are at 0 K. Whether the crystal can be doped so far, or survives these temperatures, isn't decided here.
